# Bound pairs of defects: Sr4Cu8Si5Se3O24, polymorph S12

The nominal charges in Sr4Cu8Si5Se3O24 are Sr +2, Cu +1, Si +4, Se +4 and O -2.

Defects of opposite charge attract, and two antisites that undo each other can sit side by side. So the cheapest neutral exchanges or pairs of vacancies were put in one cell and relaxed, the first on its chosen site and the second on the nearest site of its kind. A vacancy near its own interstitial wasn't tried. Such a pair may heal, but where it doesn't it can be much cheaper than the two apart. Such a cell is neutral, but its dipole still meets its images. That is taken away as for two point charges, of the size that the two have when apart, in the static permittivity, and half of it joins the error bar, taken at their nominal charges if those are larger.

The supercell of 88 atoms, the settings of VASP's r²SCAN+rVV10, the formation energy and the crystal's chemical potentials are those of the native point defects. There the perfect cell's energy was −907.6436 eV, and HSE06's band edges gave E_v = 3.266 eV and a gap of 3.12 eV.

## The Cu-on-Sr antisite with the Sr-on-Cu antisite

The two sites are 3.35 Å apart in the perfect crystal. VASP printed this energy after each step of the relaxation, in eV, and then these last iterations.

```
   1 F= -.89995714E+03 E0= -.89995714E+03  d E =-.270965E-29
   1 F= -.90351777E+03 E0= -.90351777E+03  d E =-.903518E+03
   2 F= -.90436610E+03 E0= -.90436610E+03  d E =-.904366E+03
   3 F= -.90448197E+03 E0= -.90448197E+03  d E =-.904482E+03
   4 F= -.90485994E+03 E0= -.90485994E+03  d E =-.904860E+03
   5 F= -.90475894E+03 E0= -.90475894E+03  d E =-.904759E+03
   6 F= -.90507583E+03 E0= -.90507583E+03  d E =-.905076E+03
   7 F= -.90526341E+03 E0= -.90526341E+03  d E =-.905263E+03
   8 F= -.90524835E+03 E0= -.90524835E+03  d E =-.905248E+03
   9 F= -.90534030E+03 E0= -.90534030E+03  d E =-.905340E+03
  10 F= -.90528005E+03 E0= -.90528005E+03  d E =-.905280E+03
  11 F= -.90537763E+03 E0= -.90537763E+03  d E =-.905378E+03
  12 F= -.90537968E+03 E0= -.90537968E+03  d E =-.905380E+03
  13 F= -.90540566E+03 E0= -.90540566E+03  d E =-.905406E+03
  14 F= -.90539961E+03 E0= -.90539961E+03  d E =-.905400E+03
  15 F= -.90542199E+03 E0= -.90542199E+03  d E =-.905422E+03
  16 F= -.90541457E+03 E0= -.90541457E+03  d E =-.905415E+03
  17 F= -.90543172E+03 E0= -.90543172E+03  d E =-.905432E+03
  18 F= -.90542296E+03 E0= -.90542296E+03  d E =-.905423E+03
  19 F= -.90543707E+03 E0= -.90543707E+03  d E =-.905437E+03
  20 F= -.90542891E+03 E0= -.90542891E+03  d E =-.905429E+03
  21 F= -.90544174E+03 E0= -.90544174E+03  d E =-.905442E+03
  22 F= -.90543842E+03 E0= -.90543842E+03  d E =-.905438E+03
  23 F= -.90544478E+03 E0= -.90544478E+03  d E =-.905445E+03
  24 F= -.90544342E+03 E0= -.90544342E+03  d E =-.905443E+03
  25 F= -.90544997E+03 E0= -.90544997E+03  d E =-.905450E+03
  26 F= -.90545447E+03 E0= -.90545447E+03  d E =-.905454E+03
  27 F= -.90546309E+03 E0= -.90546309E+03  d E =-.905463E+03
  28 F= -.90546842E+03 E0= -.90546842E+03  d E =-.905468E+03
  29 F= -.90544163E+03 E0= -.90544163E+03  d E =-.905442E+03
  30 F= -.90549135E+03 E0= -.90549135E+03  d E =-.905491E+03
  31 F= -.90549501E+03 E0= -.90549501E+03  d E =-.905495E+03
  32 F= -.90550498E+03 E0= -.90550498E+03  d E =-.905505E+03
  33 F= -.90551036E+03 E0= -.90551036E+03  d E =-.905510E+03
  34 F= -.90551998E+03 E0= -.90551998E+03  d E =-.905520E+03
  35 F= -.90553602E+03 E0= -.90553602E+03  d E =-.905536E+03
  36 F= -.90553013E+03 E0= -.90553013E+03  d E =-.905530E+03
  37 F= -.90555198E+03 E0= -.90555198E+03  d E =-.905552E+03
  38 F= -.90557171E+03 E0= -.90557171E+03  d E =-.905572E+03
  39 F= -.90560695E+03 E0= -.90560695E+03  d E =-.905607E+03
  40 F= -.90562579E+03 E0= -.90562579E+03  d E =-.905626E+03
  41 F= -.90565363E+03 E0= -.90565363E+03  d E =-.905654E+03
  42 F= -.90569541E+03 E0= -.90569541E+03  d E =-.905695E+03
  43 F= -.90570633E+03 E0= -.90570633E+03  d E =-.905706E+03
  44 F= -.90566919E+03 E0= -.90566919E+03  d E =-.905669E+03
  45 F= -.90576378E+03 E0= -.90576378E+03  d E =-.905764E+03
  46 F= -.90577029E+03 E0= -.90577029E+03  d E =-.905770E+03
  47 F= -.90578194E+03 E0= -.90578194E+03  d E =-.905782E+03
  48 F= -.90578663E+03 E0= -.90578663E+03  d E =-.905787E+03
  49 F= -.90579348E+03 E0= -.90579348E+03  d E =-.905793E+03
  50 F= -.90579251E+03 E0= -.90579251E+03  d E =-.905793E+03
  51 F= -.90579655E+03 E0= -.90579655E+03  d E =-.905797E+03
  52 F= -.90579547E+03 E0= -.90579547E+03  d E =-.905795E+03
  53 F= -.90579723E+03 E0= -.90579723E+03  d E =-.905797E+03
   1 F= -.90579547E+03 E0= -.90579547E+03  d E =-.447178E-13

       N       E                     dE             d eps       ncg     rms          rms(c)
...
DAV:   3    -0.905801634214E+03    0.68278E-01   -0.27534E-01   872   0.384E+00    0.771E-01
DAV:   4    -0.905796789967E+03    0.48442E-02   -0.15569E-01  1032   0.367E+00    0.474E-01
DAV:   5    -0.905795867478E+03    0.92249E-03   -0.34092E-02  1152   0.145E+00    0.300E-01
DAV:   6    -0.905795729015E+03    0.13846E-03   -0.12627E-02  1000   0.761E-01    0.194E-01
DAV:   7    -0.905795544997E+03    0.18402E-03   -0.35012E-03   760   0.609E-01    0.104E-01
DAV:   8    -0.905795469804E+03    0.75193E-04   -0.79419E-04   544   0.213E-01
   1 F= -.90579547E+03 E0= -.90579547E+03  d E =-.447178E-13

  free  energy   TOTEN  =      -905.79546980 eV
  energy  without entropy=     -905.79546980  energy(sigma->0) =     -905.79546980
```

With the other k-point the same atoms gave this.

```
   1 F= -.90574458E+03 E0= -.90574458E+03  d E =-.123775E-19
```

Among the native defects, the two relaxed states gave these values.

| State | E_defect − E_perfect (eV) | Far atoms' constant (V) | E_corr (eV) | E_f against the pure elements, at E_F = 0 (eV) |
|---|---|---|---|---|
| Cu-on-Sr antisite at −1 | 14.475 | 0.017 | 0.235 | 7.14 |
| Sr-on-Cu antisite at +1 | −14.212 | 0.014 | 0.204 | −6.44 |

The pair's cell lies −905.7955 − (−907.6436) = 1.848 eV from the perfect one, and its largest force ended at 0.088 eV/Å. The relaxation and the second sampling of k took 37 min of wall time on 16 CPU cores. Far apart the two are cheapest at charges −1 and +1, where they cost (14.475) + (0.235) + (−14.212) + (0.204) = 0.702 eV, counting each one's difference and its correction. Two such point charges attract by 0.523 eV among their images and by 0.484 eV alone, so +0.039 eV is added to the pair's cell. Their binding energy is 0.702 − (1.887) = −1.19 ± 0.21 eV, where a positive value means that they attract. The error bar covers the k-points, the corrections and the three relaxations, and leaves out strain between images and the functional. An exchange adds and removes nothing, so the pair costs 1.89 eV under any conditions.

## The Se-on-Si antisite with the Si-on-Se antisite

The two sites are 3.50 Å apart in the perfect crystal. VASP printed this energy after each step of the relaxation, in eV, and then these last iterations.

```
   1 F= -.89773844E+03 E0= -.89773844E+03  d E =-.372393E-39
   1 F= -.90004505E+03 E0= -.90004505E+03  d E =-.900045E+03
   2 F= -.90209580E+03 E0= -.90209580E+03  d E =-.902096E+03
   3 F= -.90274279E+03 E0= -.90274279E+03  d E =-.902743E+03
   4 F= -.90336972E+03 E0= -.90336972E+03  d E =-.903370E+03
   5 F= -.90318553E+03 E0= -.90318553E+03  d E =-.903186E+03
   6 F= -.90376604E+03 E0= -.90376604E+03  d E =-.903766E+03
   7 F= -.90415115E+03 E0= -.90415115E+03  d E =-.904151E+03
   8 F= -.90410393E+03 E0= -.90410393E+03  d E =-.904104E+03
   9 F= -.90427102E+03 E0= -.90427102E+03  d E =-.904271E+03
  10 F= -.90435771E+03 E0= -.90435771E+03  d E =-.904358E+03
  11 F= -.90430838E+03 E0= -.90430838E+03  d E =-.904308E+03
  12 F= -.90444322E+03 E0= -.90444322E+03  d E =-.904443E+03
  13 F= -.90442036E+03 E0= -.90442036E+03  d E =-.904420E+03
  14 F= -.90446766E+03 E0= -.90446766E+03  d E =-.904468E+03
  15 F= -.90449445E+03 E0= -.90449445E+03  d E =-.904494E+03
  16 F= -.90451317E+03 E0= -.90451317E+03  d E =-.904513E+03
  17 F= -.90463919E+03 E0= -.90463919E+03  d E =-.904639E+03
  18 F= -.90467966E+03 E0= -.90467966E+03  d E =-.904680E+03
  19 F= -.90492203E+03 E0= -.90492203E+03  d E =-.904922E+03
  20 F= -.90497708E+03 E0= -.90497708E+03  d E =-.904977E+03
  21 F= -.90498856E+03 E0= -.90498856E+03  d E =-.904989E+03
  22 F= -.90503522E+03 E0= -.90503522E+03  d E =-.905035E+03
  23 F= -.90504327E+03 E0= -.90504327E+03  d E =-.905043E+03
  24 F= -.90510792E+03 E0= -.90510792E+03  d E =-.905108E+03
  25 F= -.90509364E+03 E0= -.90509364E+03  d E =-.905094E+03
  26 F= -.90513395E+03 E0= -.90513395E+03  d E =-.905134E+03
  27 F= -.90512146E+03 E0= -.90512146E+03  d E =-.905121E+03
  28 F= -.90515151E+03 E0= -.90515151E+03  d E =-.905152E+03
  29 F= -.90513708E+03 E0= -.90513708E+03  d E =-.905137E+03
  30 F= -.90515855E+03 E0= -.90515855E+03  d E =-.905159E+03
  31 F= -.90514416E+03 E0= -.90514416E+03  d E =-.905144E+03
  32 F= -.90516405E+03 E0= -.90516405E+03  d E =-.905164E+03
  33 F= -.90515944E+03 E0= -.90515944E+03  d E =-.905159E+03
  34 F= -.90516774E+03 E0= -.90516774E+03  d E =-.905168E+03
  35 F= -.90516686E+03 E0= -.90516686E+03  d E =-.905167E+03
  36 F= -.90517096E+03 E0= -.90517096E+03  d E =-.905171E+03
  37 F= -.90516991E+03 E0= -.90516991E+03  d E =-.905170E+03
  38 F= -.90517472E+03 E0= -.90517472E+03  d E =-.905175E+03
  39 F= -.90517346E+03 E0= -.90517346E+03  d E =-.905173E+03
  40 F= -.90517843E+03 E0= -.90517843E+03  d E =-.905178E+03
  41 F= -.90517642E+03 E0= -.90517642E+03  d E =-.905176E+03
  42 F= -.90518057E+03 E0= -.90518057E+03  d E =-.905181E+03
  43 F= -.90517884E+03 E0= -.90517884E+03  d E =-.905179E+03
  44 F= -.90518237E+03 E0= -.90518237E+03  d E =-.905182E+03
   1 F= -.90518145E+03 E0= -.90518145E+03  d E =-.163389E-12

       N       E                     dE             d eps       ncg     rms          rms(c)
...
DAV:   5    -0.905182407053E+03    0.20857E-02   -0.48001E-02  1064   0.184E+00    0.378E-01
DAV:   6    -0.905181680630E+03    0.72642E-03   -0.22976E-02   976   0.696E-01    0.198E-01
DAV:   7    -0.905181584459E+03    0.96171E-04   -0.40142E-03   864   0.519E-01    0.130E-01
DAV:   8    -0.905181380398E+03    0.20406E-03   -0.10938E-03   520   0.329E-01    0.822E-02
DAV:   9    -0.905181502417E+03   -0.12202E-03   -0.34775E-03   872   0.272E-01    0.733E-02
DAV:  10    -0.905181450530E+03    0.51887E-04   -0.40329E-04   400   0.131E-01
   1 F= -.90518145E+03 E0= -.90518145E+03  d E =-.163389E-12

  free  energy   TOTEN  =      -905.18145053 eV
  energy  without entropy=     -905.18145053  energy(sigma->0) =     -905.18145053
```

With the other k-point the same atoms gave this.

```
   1 F= -.90514975E+03 E0= -.90514975E+03  d E =-.253830E-47
```

Among the native defects, the two relaxed states gave these values.

| State | E_defect − E_perfect (eV) | Far atoms' constant (V) | E_corr (eV) | E_f against the pure elements, at E_F = 0 (eV) |
|---|---|---|---|---|
| Se-on-Si antisite at 0 | 1.878 | 0.000 | 0.000 | 7.33 |
| Si-on-Se antisite at 0 | 0.445 | 0.000 | 0.000 | −5.01 |

The pair's cell lies −905.1815 − (−907.6436) = 2.462 eV from the perfect one, and its largest force ended at 0.054 eV/Å. The relaxation and the second sampling of k took 55 min of wall time on 16 CPU cores. Far apart the two are cheapest at charges 0 and 0, where they cost (1.878) + (0.000) + (0.445) + (0.000) = 2.324 eV, counting each one's difference and its correction. Their binding energy is 2.324 − (2.462) = −0.14 ± 0.01 eV, where a positive value means that they attract. The error bar covers the k-points, the corrections and the three relaxations, and leaves out strain between images and the functional. An exchange adds and removes nothing, so the pair costs 2.46 eV under any conditions.

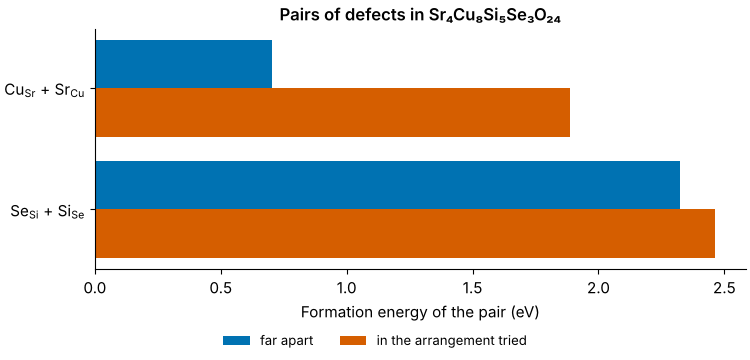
Each neutral pair's formation energy with its two defects far apart, and with the second on the nearest site of its kind to the first one's chosen site, which needn't be the closest pair in the crystal. The difference is their binding energy. A subscript is the site.

One arrangement of each pair was tried: the first defect on its chosen site, and the second on the nearest to that, which needn't be its own best. Another may bind more strongly.
